# Phonon polaritons: Nb5Ag3Cl28, polymorph S2

The nominal charges in Nb5Ag3Cl28 are Nb +5, Ag +1 and Cl -1.

The modes are from r²SCAN+rVV10, and the response to a field from r²SCAN, in our DFT code.

Light and a polar vibration of the same frequency mix into a phonon polariton. Its wave vector is k = 2πν√ε(ν), where ε(ν) is ε∞ plus each mode's S/(ν₀² − ν²). The strengths S follow from the Born charges and the modes, and are printed in the log of the infrared spectrum.

With ε∞ of 4.085, 4.260 and 4.137 along x, y and z, and without damping, these give the following. A dash marks a negative permittivity, at which no wave travels. Only the diagonal is used, which is approximate in a crystal of this low symmetry.

| cm⁻¹ | ε xx | ε yy | ε zz | k/2π along x, y, z's fields (cm⁻¹) |
| --- | --- | --- | --- | --- |
| 5.4 | 6.89 | 7.88 | 9.03 | 14 15 16 |
| 10.4 | 6.91 | 7.92 | 9.28 | 27 29 32 |
| 15.4 | 6.95 | 8.01 | 9.87 | 41 44 48 |
| 20.4 | 7.06 | 8.21 | 11.76 | 54 58 70 |
| 25.4 | 6.35 | 6.23 | -32.62 | 64 63 – |
| 30.4 | 6.95 | 9.24 | 7.47 | 80 92 83 |
| 35.4 | 7.14 | 7.90 | 9.46 | 95 99 109 |
| 40.4 | 6.80 | 8.45 | 6.41 | 105 117 102 |
| 45.4 | 7.40 | 6.94 | 6.07 | 124 120 112 |
| 50.4 | 6.29 | 8.18 | 5.67 | 126 144 120 |
| 55.4 | -5.59 | 2.87 | -3.94 | – 94 – |
| 60.4 | 6.20 | 7.02 | 5.79 | 150 160 145 |
| 65.4 | 6.86 | 8.39 | 6.97 | 171 189 173 |
| 70.4 | 6.35 | 2.86 | -4.51 | 177 119 – |
| 75.4 | 7.83 | 7.53 | 6.45 | 211 207 191 |
| 80.4 | 7.28 | 11.78 | 12.42 | 217 276 283 |
| 85.4 | 2.30 | 3.65 | -15.93 | 129 163 – |
| 90.4 | 14.84 | 7.24 | 5.11 | 348 243 204 |
| 95.4 | 7.26 | 7.18 | 6.28 | 257 256 239 |
| 100.4 | 7.88 | 7.98 | 6.41 | 282 284 254 |
| 105.4 | 8.82 | 9.16 | 7.76 | 313 319 294 |
| 110.4 | 56.49 | 149.78 | 116.07 | 830 1351 1189 |
| 115.4 | 6.73 | 1.61 | 1.90 | 299 146 159 |
| 120.4 | 9.26 | 6.76 | 6.36 | 366 313 304 |
| 125.4 | 1.11 | 7.52 | 6.49 | 132 344 320 |
| 130.4 | 315.40 | 42.99 | 10.09 | 2316 855 414 |
| 135.4 | 3.15 | 8.02 | 8.34 | 240 383 391 |
| 140.4 | 5.66 | 10.01 | 10.98 | 334 444 465 |
| 145.4 | 6.07 | 14.53 | 7.74 | 358 554 405 |
| 150.4 | 7.81 | -6.42 | -0.83 | 420 – – |
| 155.4 | 7.96 | -73.51 | -1.65 | 438 – – |
| 160.4 | 3.28 | 1.97 | 2.60 | 291 225 259 |
| 165.4 | 6.30 | 1.92 | 3.18 | 415 229 295 |
| 170.4 | 6.29 | -0.43 | 3.33 | 427 – 311 |
| 175.4 | 25.53 | 6.15 | 5.51 | 886 435 412 |
| 180.4 | 3.98 | 4.41 | 1.73 | 360 379 237 |
| 185.4 | 3.88 | 5.07 | 4.85 | 365 417 409 |
| 190.4 | 5.82 | 7.62 | 5.89 | 459 526 462 |
| 195.4 | 3.32 | 5.01 | 2.66 | 356 438 318 |
| 200.4 | -3.01 | -4.76 | 4.63 | – – 431 |
| 205.4 | 4.52 | 8.41 | 7.36 | 437 596 557 |
| 210.4 | 12.12 | 5.31 | 7.05 | 733 485 559 |
| 215.4 | -2.23 | 5.77 | 2.85 | – 517 364 |
| 220.4 | 5.05 | 29.49 | 14.75 | 495 1197 846 |
| 225.4 | 5.99 | 6.17 | 5.86 | 551 560 546 |
| 230.4 | 6.57 | 5.42 | 6.92 | 590 536 606 |
| 235.4 | 8.69 | 8.57 | 10.01 | 694 689 745 |
| 240.4 | 13.51 | -14.09 | -19.25 | 884 – – |
| 245.4 | 0.87 | 3.54 | 2.63 | 230 462 398 |
| 250.4 | 1.91 | 4.64 | 4.91 | 346 539 555 |
| 255.4 | 32.24 | 6.32 | 7.31 | 1450 642 690 |
| 260.4 | 0.05 | 10.16 | 14.53 | 61 830 993 |
| 265.4 | 2.68 | 34.18 | 133.29 | 435 1552 3064 |
| 270.4 | 18.59 | 9.53 | 3.35 | 1166 835 495 |
| 275.4 | 3.01 | 6.30 | 5.06 | 477 691 620 |
| 280.4 | 4.07 | 7.41 | 7.58 | 566 763 772 |
| 285.4 | 2.10 | 3.75 | -12.06 | 414 553 – |
| 290.4 | 4.36 | 7.64 | 2.88 | 607 803 493 |
| 295.4 | 4.95 | 8.85 | 4.39 | 657 879 619 |
| 300.4 | 5.51 | 10.33 | 5.25 | 705 966 688 |
| 305.4 | 6.20 | 12.68 | 6.03 | 760 1088 750 |
| 310.4 | 7.36 | 17.63 | 7.01 | 842 1303 822 |
| 315.4 | 11.39 | 38.70 | 9.23 | 1065 1962 958 |
| 320.4 | -0.75 | -34.08 | 5.87 | – – 776 |
| 325.4 | 7.72 | 0.49 | 15.83 | 904 227 1295 |
| 330.4 | 5.85 | 1.38 | 6.91 | 799 388 869 |
| 335.4 | 2.64 | -1.65 | 9.83 | 545 – 1052 |
| 340.4 | 5.35 | -4.03 | -74.51 | 787 – – |
| 345.4 | 6.04 | -0.91 | -1.98 | 849 – – |
| 350.4 | 7.57 | 3.76 | 3.12 | 964 679 619 |
| 355.4 | 28.97 | 113.86 | 116.14 | 1913 3792 3830 |
| 360.4 | 11.52 | -2.97 | 3.93 | 1223 – 714 |
| 365.4 | 22.86 | 9.55 | 8.12 | 1747 1129 1041 |
| 370.4 | -20.50 | -8.16 | 2.14 | – – 542 |
| 375.4 | -1.49 | -0.97 | 10.63 | – – 1224 |
| 380.4 | 48.51 | 6.91 | 64.95 | 2649 1000 3066 |
| 385.4 | -11.15 | -10.77 | -24.65 | – – – |
| 390.4 | -2.32 | 0.19 | -5.70 | – 169 – |
| 395.4 | -11.15 | 1.63 | -4.47 | – 505 – |
| 400.4 | 43.84 | 143.06 | 6.10 | 2651 4789 989 |
| 405.4 | -1.55 | 0.87 | 0.03 | – 377 74 |
| 410.4 | -0.14 | 6.68 | 1.01 | – 1061 413 |
| 415.4 | 0.44 | -0.54 | 1.84 | 275 – 564 |
| 420.4 | 1.35 | 1.03 | 3.42 | 489 426 777 |
| 425.4 | -30.60 | -20.51 | -93.62 | – – – |
| 430.4 | 0.51 | 0.98 | -0.63 | 306 427 – |
| 435.4 | 1.11 | 1.49 | 0.68 | 459 531 359 |
| 440.4 | 1.44 | 1.77 | 1.22 | 528 585 487 |
| 445.4 | 1.67 | 1.97 | 1.56 | 576 625 555 |
| 450.4 | 1.85 | 2.13 | 1.79 | 613 657 603 |
| 455.4 | 2.01 | 2.26 | 1.98 | 645 685 641 |
| 460.4 | 2.14 | 2.38 | 2.13 | 673 710 673 |
| 465.4 | 2.25 | 2.48 | 2.26 | 698 733 700 |
| 470.4 | 2.35 | 2.57 | 2.37 | 722 754 725 |
| 475.4 | 2.44 | 2.65 | 2.47 | 743 774 747 |
| 480.4 | 2.52 | 2.72 | 2.56 | 763 793 768 |
| 485.4 | 2.60 | 2.79 | 2.64 | 782 811 788 |
| 490.4 | 2.66 | 2.85 | 2.71 | 800 828 807 |
| 495.4 | 2.72 | 2.91 | 2.77 | 818 845 825 |
| 500.4 | 2.78 | 2.96 | 2.83 | 834 861 842 |
| 505.4 | 2.83 | 3.01 | 2.88 | 851 877 858 |
| 510.4 | 2.88 | 3.05 | 2.93 | 866 892 874 |
| 515.4 | 2.93 | 3.10 | 2.98 | 882 907 889 |
| 520.4 | 2.97 | 3.13 | 3.02 | 896 921 904 |
| 525.4 | 3.01 | 3.17 | 3.06 | 911 936 919 |
| 530.4 | 3.04 | 3.21 | 3.10 | 925 950 934 |
| 535.4 | 3.08 | 3.24 | 3.13 | 939 964 948 |
| 540.4 | 3.11 | 3.27 | 3.17 | 953 977 961 |

Where some of the whole tensor's principal values are negative and others positive the crystal is hyperbolic, and guides light on cones. These are the ranges over which the number of negative values stays the same, leaving out those narrower than 3 cm⁻¹:

| From (cm⁻¹) | To (cm⁻¹) | Signs |
| --- | --- | --- |
| 149 | 153 | one principal value negative |
| 155 | 158 | one principal value negative |
| 240 | 243 | one principal value negative |
| 256 | 261 | one principal value negative |
| 266 | 269 | one principal value negative |
| 285 | 288 | one principal value negative |
| 318 | 327 | one principal value negative |
| 328 | 333 | one principal value negative |
| 334 | 338 | one principal value negative |
| 342 | 350 | one principal value negative |
| 358 | 363 | one principal value negative |
| 373 | 378 | one principal value negative |
| 385 | 389 | two negative |
| 394 | 400 | two negative |
| 404 | 412 | one principal value negative |
| 412 | 416 | two negative |
| 425 | 435 | one principal value negative |

A flat face binds a surface polariton near where ε rises through −1, and a small sphere resonates where it rises through −2. Taking each axis as if it were isotropic, and leaving out crossings that lie within 1 cm⁻¹ of a mode with strength along that axis:

| Axis | ε = −1 (cm⁻¹) | ε = −2 (cm⁻¹) |
| --- | --- | --- |
| x | 201, 245, 249, 260, 320, 334, 376, 388, 391, 407, 427 | 245, 249, 259, 320, 375, 388, 399, 404, 427 |
| y | 151, 201, 222, 242, 325, 330, 336, 345, 361, 375, 387, 403, 415, 426 | 151, 201, 242, 325, 329, 335, 345, 361, 374, 387, 402, 414 |
| z | 26, 150, 267, 287, 328, 346, 357, 393, 402, 430 | 150, 242, 267, 287, 328, 345, 357, 392, 398, 429 |

With a break of under 0.5 cm⁻¹ taken as none, the widest band in which ε is under −1 is 400.5–407.2 cm⁻¹ along x, 318.2–325.1 cm⁻¹ along y and 382.7–392.6 cm⁻¹ along z. Such a band can end within 1 cm⁻¹ of a mode, and so at a crossing that the table leaves out.

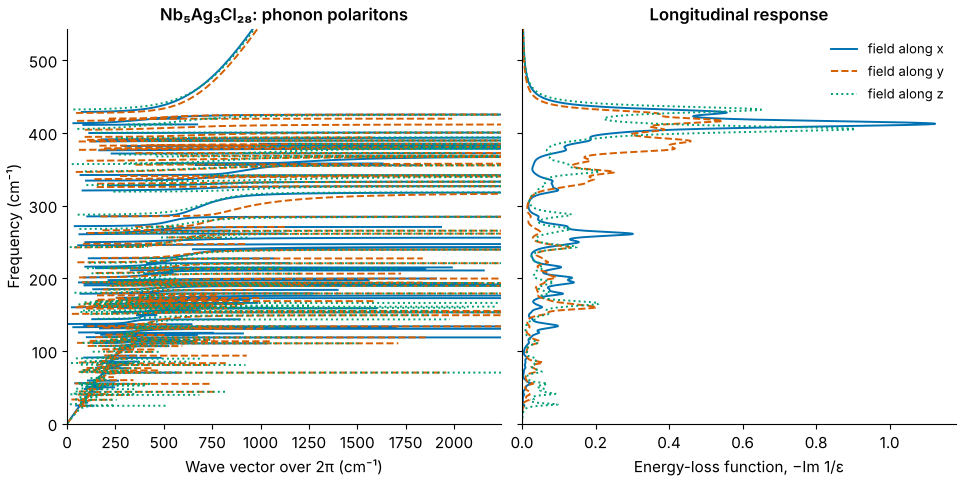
Left: the dispersion of light in polymorph S2 of Nb5Ag3Cl28, without damping, for a field along each Cartesian axis. No wave travels where a curve is missing. Right: the energy-loss function with the assumed widths, which peaks at the longitudinal frequencies.

The widest ranges over which it is hyperbolic without a break, on a grid with steps of 0.09 cm⁻¹, are 318–338, 403–417 and 378–389 cm⁻¹.
